# The search for the structures of Ca3Sc2P4O16

The nominal charges in Ca3Sc2P4O16 are Ca +2, Sc +3, P +5 and O -2. A search relaxed 30406 starts, in cells of up to 50 atoms, and found 3775 distinct states, numbered from the lowest. These energies come from a learned interatomic potential, not from DFT, and are for static structures at zero pressure. They are in meV per atom above the lowest state. A structure is given by its space group, its conventional cell in Å and degrees, and one atom of each site, with its Wyckoff position and fractional coordinates. Wave vectors and meshes refer to the primitive cell that was calculated, which isn't always the one printed. An atom's neighbours are those within 1.2 times the distance of its nearest, with each distance scaled by the two atoms' covalent radii, and any within the sum of those radii.

## The course of the search

Of the states, 9 lie within 5 meV/atom of the lowest, 25 within 10, 268 within 25, 1015 within 50 and 1773 within 100. After the first search, 3 more lineages each began from starts of their own, and then all were merged. Before the merger the first search ended at +0.5 meV/atom, and the others at +8.0, +25.3 and +13.3. No start reached the lowest state directly: it came from changing or reordering another, so a lower state may well exist. Within 50 meV/atom of it, starts reached 1011 states, 646 of them only once and 71 twice. By the Chao1 estimate about 2894 more in that range were missed.

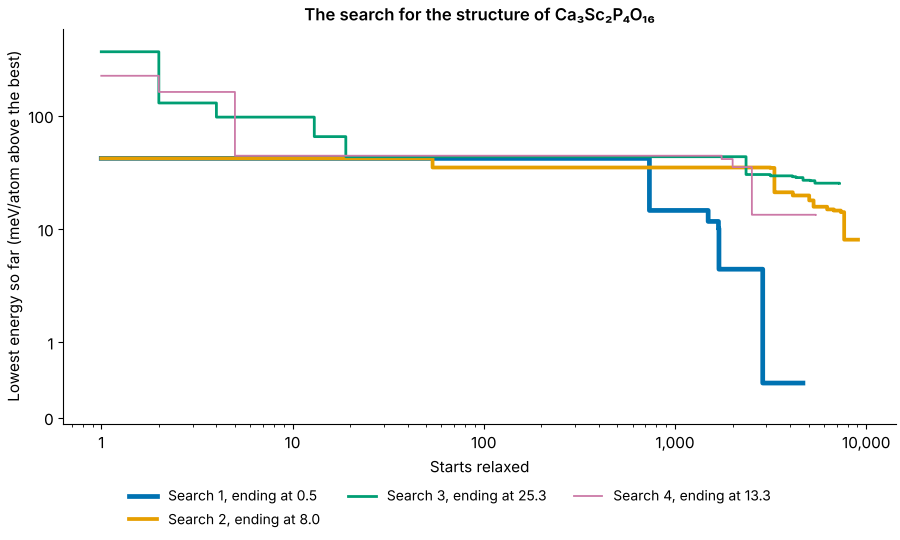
The lowest energy against the number of starts in 4 independent searches, which ended at 0.5, 8.0, 25.3 and 13.3 meV/atom above the lowest state. They were then merged, and 3,960 more starts, not shown, lowered it by 0.5 meV/atom. The energy axis is linear up to 1 meV/atom and logarithmic above.

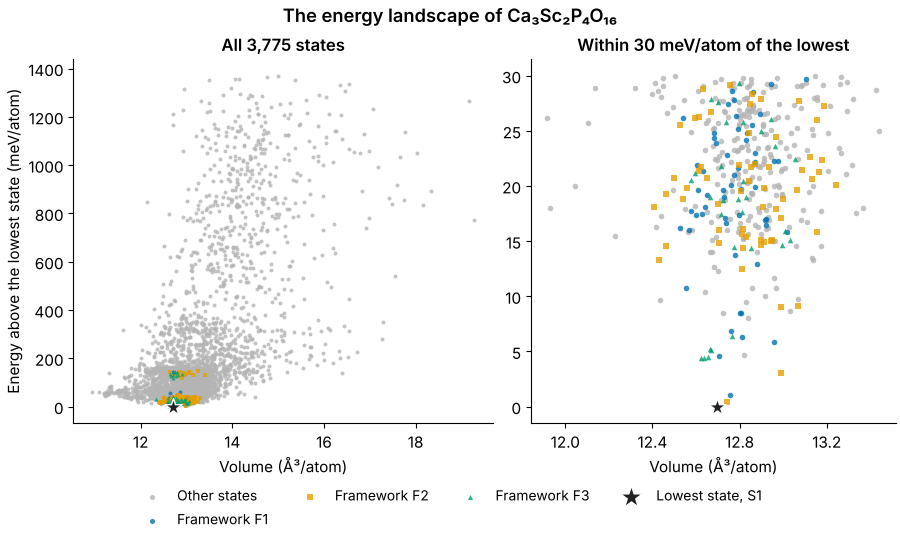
The energy and volume of the 3,775 states that the search relaxed fully, of which 396 lie within 30 meV/atom of the lowest. The lowest, S1, has space group P1 and 12.70 Å³/atom. Only the lower starts were followed to the end, so high states are under-counted. A framework's colour marks any state that loosely matches its geometry, in a cell of any size.

## The low-lying structures

S1, with 50 atoms in the cell that was calculated:
P1; a 4.930, b 8.608, c 15.013, α 86.0, β 89.4, γ 87.1
Ca 0.475 0.762 0.512
Ca 0.960 0.966 0.385
Ca 0.505 0.538 0.136
Ca 0.945 0.220 0.996
Ca 0.513 0.494 0.877
Ca 0.011 0.035 0.636
Sc 0.389 0.374 0.332
Sc 0.986 0.908 0.135
Sc 0.000 0.891 0.858
Sc 0.536 0.415 0.643
P 0.019 0.554 0.498
P 0.488 0.120 0.506
P 0.517 0.775 0.276
P 0.992 0.264 0.223
P 0.480 0.046 0.985
P 0.961 0.603 0.007
P 0.056 0.272 0.776
P 0.524 0.772 0.732
O 0.571 0.217 0.422
O 0.132 0.464 0.421
O 0.410 0.849 0.359
O 0.155 0.412 0.207
O 0.412 0.222 0.974
O 0.885 0.703 0.085
O 0.111 0.191 0.311
O 0.555 0.597 0.291
O 0.648 0.011 0.070
O 0.715 0.992 0.522
O 0.793 0.851 0.253
O 0.042 0.149 0.150
O 0.335 0.804 0.193
O 0.689 0.310 0.230
O 0.740 0.501 0.530
O 0.793 0.459 0.023
O 0.867 0.684 0.917
O 0.662 0.001 0.908
O 0.905 0.337 0.855
O 0.361 0.844 0.654
O 0.978 0.728 0.470
O 0.889 0.288 0.690
O 0.622 0.603 0.718
O 0.123 0.095 0.793
O 0.224 0.541 0.575
O 0.263 0.563 0.005
O 0.321 0.356 0.762
O 0.447 0.211 0.589
O 0.778 0.867 0.744
O 0.350 0.764 0.818
O 0.204 0.962 0.992
O 0.228 0.035 0.495
Ca has 6 to 8 O at 2.21–2.75 Å (uncounted ones from 2.81); Sc has 6 O at 2.00–2.42 Å; P has 4 O at 1.51–1.57 Å.
Volume 12.70 Å³/atom. Energy 0.0 meV/atom.
By those neighbours, the Ca polyhedra share corners, edges and faces with one another and form chains; the Sc polyhedra share corners with one another and form isolated groups; no two P share an anion. All the bonds between cations and anions together form a three-dimensional network.

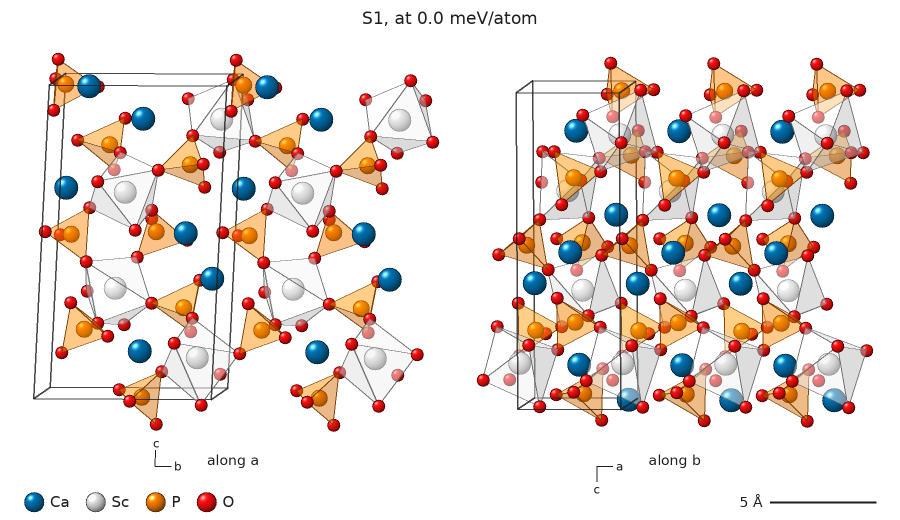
S1, at 0.0 meV/atom, seen along a (left) and along b (right), with its conventional cell outlined. Polyhedra are drawn round Sc and P, and the bonds of Ca are left out.

S2, with 50 atoms in the cell that was calculated:
P1; a 4.967, b 8.684, c 14.825, α 85.6, β 89.9, γ 87.9
Ca 0.062 0.751 0.987
Ca 0.007 0.969 0.364
Ca 0.540 0.523 0.120
Ca 0.568 0.239 0.486
Ca 0.634 0.463 0.857
Ca 0.065 0.051 0.615
Sc 0.513 0.592 0.354
Sc 0.026 0.113 0.140
Sc 0.999 0.093 0.871
Sc 0.266 0.633 0.671
P 0.040 0.451 0.502
P 0.104 0.408 0.991
P 0.509 0.237 0.263
P 0.994 0.736 0.220
P 0.524 0.955 0.016
P 0.537 0.881 0.496
P 0.847 0.757 0.774
P 0.465 0.232 0.728
O 0.591 0.797 0.410
O 0.820 0.482 0.431
O 0.672 0.165 0.344
O 0.735 0.647 0.237
O 0.318 0.477 0.461
O 0.169 0.317 0.080
O 0.914 0.910 0.207
O 0.427 0.407 0.275
O 0.361 0.004 0.095
O 0.842 0.504 0.997
O 0.250 0.145 0.255
O 0.137 0.676 0.139
O 0.681 0.240 0.177
O 0.167 0.720 0.307
O 0.008 0.548 0.583
O 0.788 0.972 0.510
O 0.074 0.305 0.912
O 0.336 0.981 0.932
O 0.011 0.604 0.798
O 0.197 0.153 0.751
O 0.602 0.783 0.027
O 0.457 0.772 0.577
O 0.422 0.410 0.716
O 0.882 0.870 0.847
O 0.034 0.278 0.531
O 0.309 0.005 0.480
O 0.553 0.712 0.767
O 0.573 0.164 0.644
O 0.978 0.819 0.686
O 0.657 0.206 0.810
O 0.793 0.045 0.004
O 0.327 0.521 0.970
Ca has 6 to 8 O at 2.24–2.75 Å (uncounted ones from 2.78); Sc has 5 or 6 O at 2.02–2.27 Å; P has 4 O at 1.51–1.57 Å.
Volume 12.74 Å³/atom. Energy +0.5 meV/atom.
By those neighbours, the Ca polyhedra share corners, edges and faces with one another and form chains; no two Sc share an anion; no two P share an anion. All the bonds between cations and anions together form a three-dimensional network.

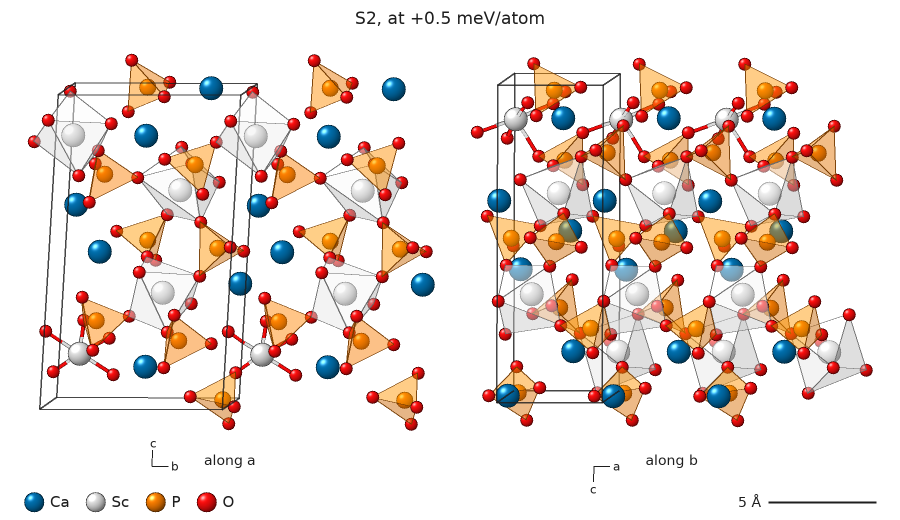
S2, at +0.5 meV/atom, seen along a (left) and along b (right), with its conventional cell outlined. Polyhedra are drawn round Sc and P where four to nine neighbours enclose it, and the bonds of Ca are left out.

S3, with 50 atoms in the cell that was calculated:
P1; a 4.952, b 8.630, c 14.978, α 94.1, β 91.3, γ 92.3
Ca 0.942 0.774 0.003
Ca 0.984 0.966 0.638
Ca 0.481 0.511 0.881
Ca 0.418 0.236 0.514
Ca 0.501 0.471 0.141
Ca 0.914 0.045 0.387
Sc 0.489 0.587 0.648
Sc 0.977 0.110 0.860
Sc 0.986 0.095 0.134
Sc 0.709 0.632 0.335
P 0.952 0.450 0.500
P 0.933 0.400 0.008
P 0.489 0.231 0.736
P 0.019 0.731 0.779
P 0.472 0.954 0.987
P 0.451 0.880 0.507
P 0.111 0.745 0.226
P 0.519 0.228 0.276
O 0.410 0.794 0.591
O 0.175 0.477 0.572
O 0.321 0.162 0.656
O 0.281 0.645 0.765
O 0.674 0.472 0.541
O 0.855 0.320 0.917
O 0.092 0.907 0.794
O 0.578 0.401 0.725
O 0.646 0.003 0.912
O 0.228 0.454 0.013
O 0.746 0.136 0.745
O 0.876 0.669 0.859
O 0.323 0.234 0.822
O 0.845 0.714 0.693
O 0.982 0.557 0.424
O 0.194 0.968 0.494
O 0.863 0.296 0.084
O 0.651 0.979 0.073
O 0.925 0.599 0.206
O 0.786 0.149 0.251
O 0.399 0.780 0.973
O 0.527 0.776 0.426
O 0.572 0.404 0.294
O 0.093 0.862 0.153
O 0.960 0.278 0.466
O 0.677 0.008 0.523
O 0.402 0.695 0.237
O 0.412 0.152 0.357
O 0.994 0.817 0.313
O 0.329 0.212 0.192
O 0.198 0.040 0.996
O 0.751 0.539 0.020
Ca has 6 to 8 O at 2.23–2.70 Å (uncounted ones from 2.72); Sc has 6 O at 2.02–2.42 Å; P has 4 O at 1.52–1.57 Å.
Volume 12.76 Å³/atom. Energy +1.0 meV/atom.
By those neighbours, the Ca polyhedra share corners, edges and faces with one another and form chains; the Sc polyhedra share corners with one another and form isolated groups; no two P share an anion. All the bonds between cations and anions together form a three-dimensional network.

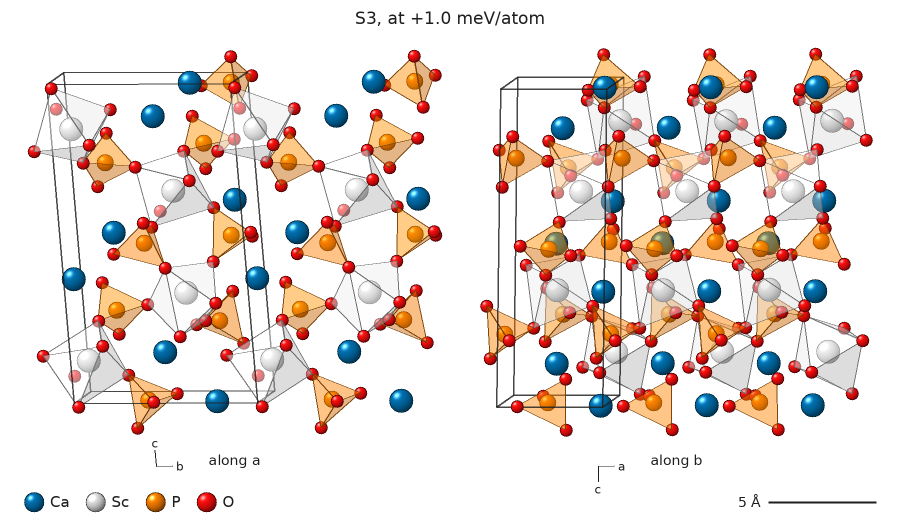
S3, at +1.0 meV/atom, seen along a (left) and along b (right), with its conventional cell outlined. Polyhedra are drawn round Sc and P, and the bonds of Ca are left out.

S4, with 50 atoms in the cell that was calculated:
P1; a 5.074, b 8.495, c 15.119, α 90.2, β 92.4, γ 93.9
Ca 0.964 0.744 0.998
Ca 0.962 0.965 0.634
Ca 0.495 0.472 0.871
Ca 0.640 0.638 0.328
Ca 0.865 0.048 0.380
Ca 0.463 0.544 0.120
Sc 0.497 0.572 0.643
Sc 0.002 0.072 0.857
Sc 0.385 0.233 0.518
Sc 0.893 0.110 0.155
P 0.955 0.435 0.501
P 0.972 0.382 0.999
P 0.505 0.212 0.732
P 0.025 0.707 0.767
P 0.507 0.946 0.992
P 0.441 0.900 0.504
P 0.065 0.775 0.208
P 0.428 0.238 0.287
O 0.421 0.784 0.580
O 0.192 0.457 0.570
O 0.328 0.160 0.651
O 0.279 0.619 0.755
O 0.689 0.415 0.549
O 0.923 0.278 0.917
O 0.101 0.885 0.776
O 0.597 0.388 0.725
O 0.706 0.948 0.918
O 0.202 0.506 0.986
O 0.748 0.114 0.740
O 0.880 0.644 0.847
O 0.346 0.202 0.816
O 0.853 0.693 0.680
O 0.944 0.562 0.434
O 0.182 0.987 0.496
O 0.044 0.294 0.084
O 0.599 0.071 0.061
O 0.893 0.630 0.173
O 0.618 0.126 0.248
O 0.500 0.778 0.029
O 0.523 0.832 0.418
O 0.480 0.404 0.254
O 0.047 0.902 0.134
O 0.013 0.272 0.463
O 0.649 0.039 0.529
O 0.348 0.730 0.222
O 0.490 0.231 0.388
O 0.949 0.838 0.291
O 0.142 0.174 0.267
O 0.227 0.974 0.956
O 0.726 0.475 0.008
Ca has 5 to 9 O at 2.27–2.85 Å (uncounted ones from 2.72); Sc has 5 to 7 O at 2.01–2.35 Å; P has 4 O at 1.49–1.56 Å.
Volume 12.99 Å³/atom. Energy +3.0 meV/atom.
By those neighbours, the Ca polyhedra share corners, edges and faces with one another and form chains; the Sc polyhedra share edges with one another and form isolated groups; no two P share an anion. All the bonds between cations and anions together form a three-dimensional network.

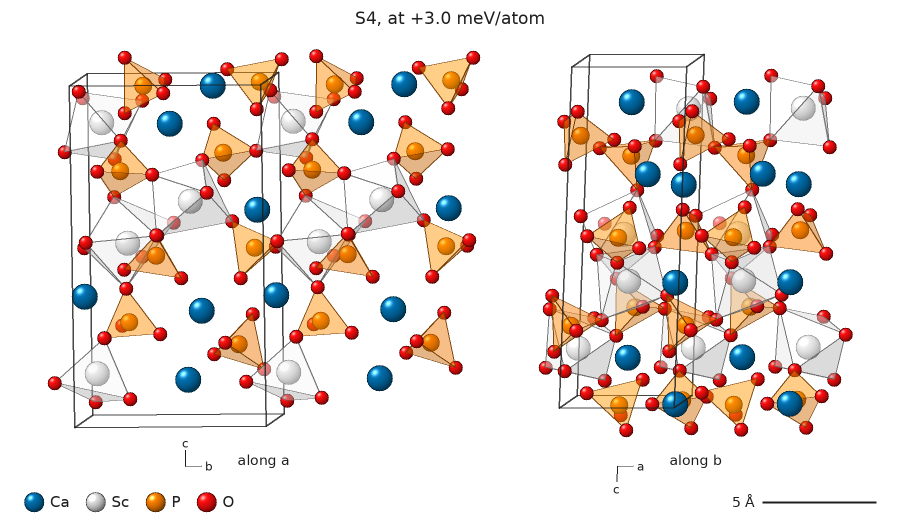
S4, at +3.0 meV/atom, seen along a (left) and along b (right), with its conventional cell outlined. Polyhedra are drawn round Sc and P, and the bonds of Ca are left out.

S5, with 25 atoms in the cell that was calculated:
P1; a 4.879, b 8.674, c 8.762, α 116.7, β 95.3, γ 102.6
Ca 0.068 0.013 0.264
Ca 0.473 0.752 0.361
Ca 0.661 0.278 0.652
Sc 0.830 0.721 0.750
Sc 0.132 0.274 0.041
P 0.488 0.974 0.034
P 0.074 0.009 0.604
P 0.739 0.545 0.035
P 0.186 0.458 0.487
O 0.933 0.829 0.594
O 0.240 0.822 0.891
O 0.958 0.706 0.190
O 0.939 0.488 0.585
O 0.548 0.937 0.187
O 0.191 0.164 0.790
O 0.079 0.404 0.294
O 0.674 0.582 0.881
O 0.392 0.147 0.107
O 0.847 0.044 0.503
O 0.461 0.504 0.099
O 0.286 0.306 0.494
O 0.836 0.373 0.956
O 0.434 0.633 0.568
O 0.772 0.996 0.965
O 0.320 0.995 0.509
Ca has 6 to 8 O at 2.25–2.79 Å (uncounted ones from 2.88); Sc has 6 O at 2.02–2.42 Å; P has 4 O at 1.52–1.57 Å.
Volume 12.62 Å³/atom. Energy +4.4 meV/atom.
By those neighbours, the Ca polyhedra share corners, edges and faces with one another and form chains; the Sc polyhedra share corners with one another and form isolated groups; no two P share an anion. All the bonds between cations and anions together form a three-dimensional network.

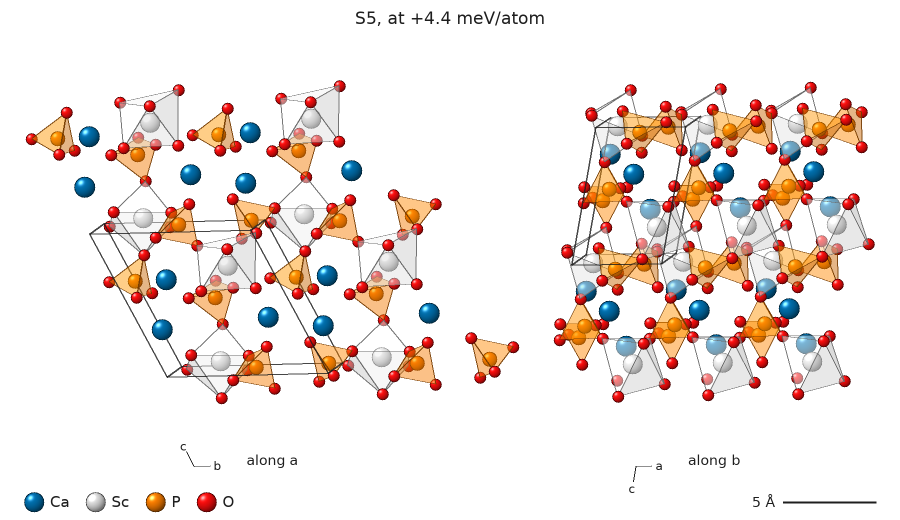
S5, at +4.4 meV/atom, seen along a (left) and along b (right), with its conventional cell outlined. Polyhedra are drawn round Sc and P, and the bonds of Ca are left out.

S6, with 50 atoms in the cell that was calculated:
P1; a 4.855, b 8.838, c 14.765, α 90.1, β 90.0, γ 94.1
Ca 0.565 0.760 0.498
Ca 0.060 0.016 0.632
Ca 0.496 0.514 0.866
Ca 0.066 0.248 0.998
Ca 0.497 0.514 0.131
Ca 0.058 0.018 0.364
Sc 0.455 0.402 0.637
Sc 0.001 0.904 0.858
Sc 0.002 0.905 0.139
Sc 0.457 0.403 0.359
P 0.985 0.542 0.499
P 0.550 0.105 0.498
P 0.485 0.770 0.725
P 0.930 0.266 0.771
P 0.513 0.058 0.998
P 0.061 0.620 0.998
P 0.931 0.267 0.226
P 0.486 0.771 0.271
O 0.515 0.194 0.585
O 0.805 0.503 0.582
O 0.646 0.841 0.646
O 0.657 0.342 0.757
O 0.592 0.229 0.999
O 0.135 0.710 0.912
O 0.877 0.094 0.788
O 0.386 0.602 0.707
O 0.332 0.024 0.915
O 0.326 0.975 0.497
O 0.230 0.862 0.742
O 0.082 0.344 0.850
O 0.661 0.768 0.812
O 0.098 0.278 0.683
O 0.256 0.456 0.498
O 0.247 0.488 0.998
O 0.135 0.710 0.084
O 0.332 0.024 0.082
O 0.082 0.344 0.146
O 0.649 0.841 0.350
O 0.069 0.711 0.500
O 0.099 0.280 0.314
O 0.387 0.604 0.290
O 0.878 0.094 0.208
O 0.804 0.506 0.416
O 0.760 0.563 0.998
O 0.658 0.343 0.240
O 0.520 0.196 0.412
O 0.232 0.863 0.254
O 0.661 0.768 0.184
O 0.785 0.973 0.998
O 0.829 0.037 0.498
Ca has 5 to 7 O at 2.23–2.73 Å (uncounted ones from 2.70); Sc has 6 O at 2.03–2.42 Å; P has 4 O at 1.51–1.56 Å.
Volume 12.64 Å³/atom. Energy +4.4 meV/atom.
By those neighbours, the Ca polyhedra share corners and edges with one another and form chains; the Sc polyhedra share corners with one another and form isolated groups; no two P share an anion. All the bonds between cations and anions together form a three-dimensional network.

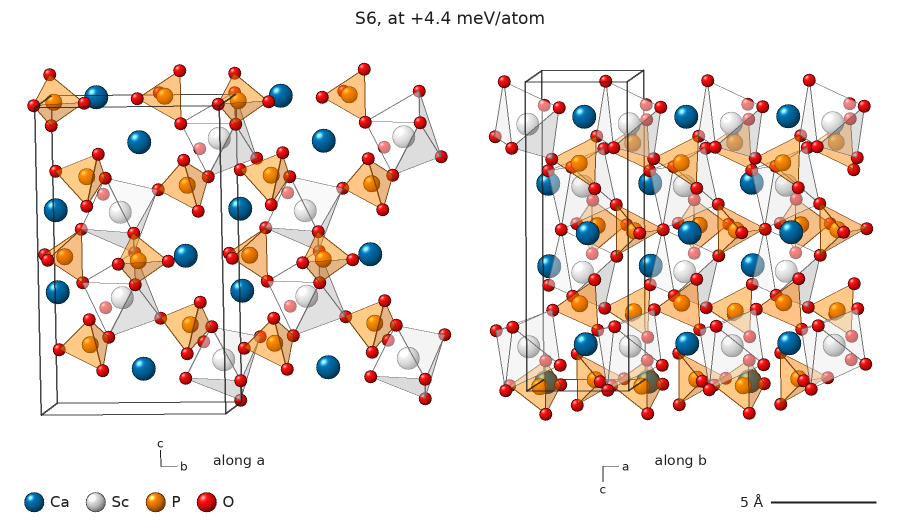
S6, at +4.4 meV/atom, seen along a (left) and along b (right), with its conventional cell outlined. Polyhedra are drawn round Sc and P, and the bonds of Ca are left out.

S7, with 25 atoms in the cell that was calculated:
Cm; a 9.872, b 14.785, c 4.864, α 90.0, β 117.0, γ 90.0
Ca 2a 0.252 0.000 0.205
Ca 4b 0.511 0.867 0.017
Sc 4b 0.902 0.861 0.930
P 2a 0.049 0.000 0.561
P 2a 0.612 0.000 0.562
P 4b 0.266 0.772 0.316
O 4b 0.704 0.914 0.597
O 4b 0.018 0.917 0.712
O 4b 0.338 0.852 0.237
O 4b 0.854 0.744 0.667
O 2a 0.218 0.000 0.645
O 4b 0.597 0.711 0.227
O 2a 0.542 0.000 0.781
O 4b 0.270 0.686 0.141
O 2a 0.958 0.000 0.201
O 2a 0.486 0.000 0.232
Ca has 5 or 7 O at 2.25–2.68 Å (uncounted ones from 2.75); Sc has 6 O at 2.04–2.37 Å; P has 4 O at 1.51–1.57 Å.
Volume 12.65 Å³/atom. Energy +4.5 meV/atom.
By those neighbours, the Ca polyhedra share corners and edges with one another and form chains; the Sc polyhedra share corners with one another and form isolated groups; no two P share an anion. All the bonds between cations and anions together form a three-dimensional network.

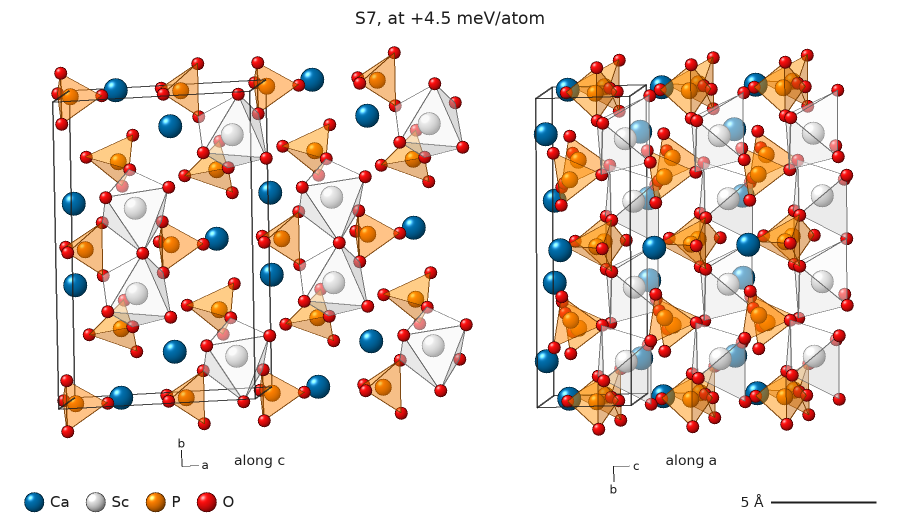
S7, at +4.5 meV/atom, seen along c (left) and along a (right), with its conventional cell outlined. Polyhedra are drawn round Sc and P, and the bonds of Ca are left out.

S8, with 50 atoms in the cell that was calculated:
P1; a 4.926, b 9.228, c 14.513, α 86.7, β 82.2, γ 76.5
Ca 0.093 0.848 0.879
Ca 0.838 0.526 0.801
Ca 0.626 0.938 0.713
Ca 0.578 0.397 0.390
Ca 0.342 0.030 0.302
Ca 0.179 0.445 0.201
Sc 0.537 0.341 0.612
Sc 0.852 0.276 0.986
Sc 0.036 0.840 0.121
Sc 0.247 0.823 0.484
P 0.529 0.983 0.976
P 0.288 0.686 0.699
P 0.253 0.522 0.984
P 0.066 0.197 0.753
P 0.003 0.501 0.476
P 0.763 0.191 0.205
P 0.742 0.034 0.482
P 0.554 0.705 0.258
O 0.324 0.517 0.693
O 0.229 0.391 0.524
O 0.089 0.596 0.906
O 0.362 0.187 0.698
O 0.538 0.924 0.878
O 0.382 0.766 0.610
O 0.051 0.268 0.848
O 0.861 0.942 0.565
O 0.617 0.131 0.967
O 0.463 0.717 0.772
O 0.563 0.456 0.943
O 0.016 0.041 0.764
O 0.460 0.004 0.465
O 0.851 0.309 0.701
O 0.709 0.494 0.523
O 0.981 0.745 0.737
O 0.784 0.024 0.192
O 0.752 0.870 0.024
O 0.715 0.199 0.498
O 0.859 0.697 0.213
O 0.029 0.451 0.375
O 0.667 0.286 0.121
O 0.507 0.764 0.357
O 0.252 0.638 0.056
O 0.060 0.655 0.478
O 0.039 0.218 0.228
O 0.970 0.979 0.400
O 0.503 0.549 0.258
O 0.122 0.398 0.034
O 0.354 0.823 0.204
O 0.225 0.996 0.025
O 0.529 0.237 0.286
Ca has 6 to 8 O at 2.24–2.81 Å (uncounted ones from 2.80); Sc has 5 or 6 O at 1.99–2.22 Å; P has 4 O at 1.51–1.56 Å.
Volume 12.71 Å³/atom. Energy +4.6 meV/atom.
By those neighbours, the Ca polyhedra share corners, edges and faces with one another and form chains; no two Sc share an anion; no two P share an anion. All the bonds between cations and anions together form a three-dimensional network.

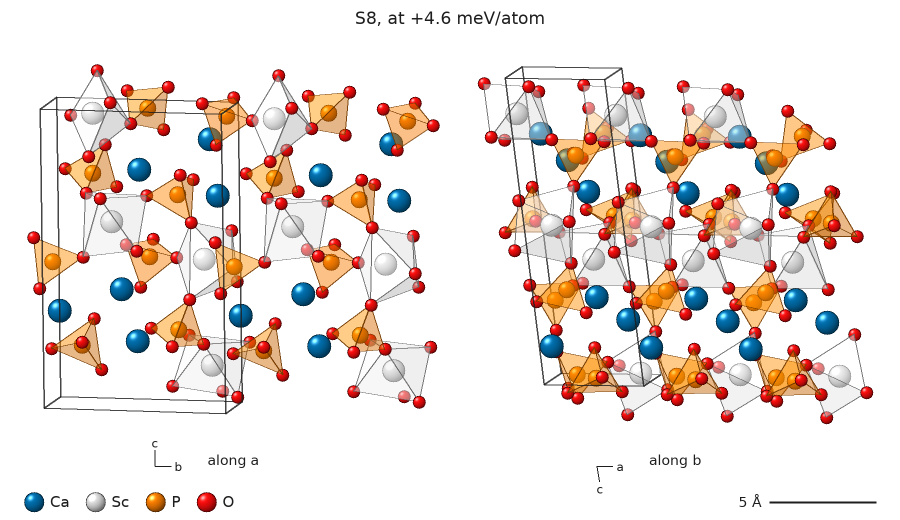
S8, at +4.6 meV/atom, seen along a (left) and along b (right), with its conventional cell outlined. Polyhedra are drawn round Sc and P, and the bonds of Ca are left out.

S9, with 50 atoms in the cell that was calculated:
P1; a 6.425, b 6.547, c 15.575, α 87.7, β 85.3, γ 79.1
Ca 0.318 0.769 0.600
Ca 0.015 0.664 0.871
Ca 0.916 0.520 0.674
Ca 0.890 0.359 0.093
Ca 0.515 0.030 0.397
Ca 0.491 0.108 0.182
Sc 0.900 0.159 0.524
Sc 0.412 0.098 0.802
Sc 0.424 0.783 0.992
Sc 0.942 0.691 0.261
P 0.372 0.218 0.582
P 0.531 0.583 0.793
P 0.942 0.030 0.742
P 0.307 0.301 0.994
P 0.891 0.843 0.048
P 0.002 0.169 0.303
P 0.462 0.653 0.207
P 0.828 0.689 0.486
O 0.553 0.651 0.698
O 0.737 0.013 0.796
O 0.387 0.418 0.804
O 0.090 0.124 0.793
O 0.096 0.851 0.991
O 0.234 0.109 0.526
O 0.412 0.106 0.940
O 0.877 0.474 0.530
O 0.757 0.511 0.818
O 0.897 0.166 0.660
O 0.412 0.771 0.848
O 0.050 0.805 0.719
O 0.260 0.435 0.606
O 0.091 0.393 0.961
O 0.415 0.079 0.662
O 0.942 0.830 0.537
O 0.957 0.376 0.253
O 0.258 0.644 0.262
O 0.905 0.016 0.254
O 0.600 0.770 0.259
O 0.574 0.216 0.522
O 0.752 0.746 0.990
O 0.902 0.694 0.392
O 0.260 0.225 0.086
O 0.243 0.107 0.309
O 0.419 0.793 0.125
O 0.881 0.176 0.393
O 0.575 0.436 0.182
O 0.776 0.055 0.077
O 0.587 0.769 0.495
O 0.940 0.692 0.125
O 0.450 0.465 0.990
Ca has 4 to 7 O at 2.21–2.64 Å (uncounted ones from 2.70); Sc has 6 O at 2.00–2.25 Å; P has 4 O at 1.51–1.57 Å.
Volume 12.82 Å³/atom. Energy +4.6 meV/atom.
By those neighbours, the Ca polyhedra share corners and edges with one another and form sheets; the Sc polyhedra share edges with one another and form isolated groups; no two P share an anion. All the bonds between cations and anions together form a three-dimensional network.

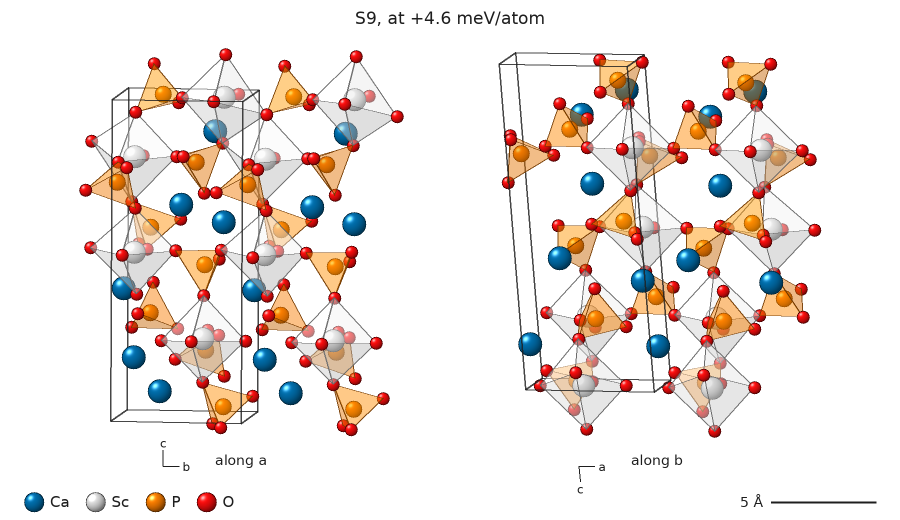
S9, at +4.6 meV/atom, seen along a (left) and along b (right), with its conventional cell outlined. Polyhedra are drawn round Sc and P, and the bonds of Ca are left out.

S10, with 25 atoms in the cell that was calculated:
P1; a 4.893, b 8.777, c 8.789, α 117.9, β 93.6, γ 104.0
Ca 0.057 0.024 0.266
Ca 0.412 0.756 0.367
Ca 0.650 0.289 0.648
Sc 0.835 0.739 0.759
Sc 0.124 0.291 0.042
P 0.490 0.003 0.044
P 0.068 0.020 0.608
P 0.738 0.559 0.038
P 0.187 0.477 0.493
O 0.986 0.842 0.608
O 0.234 0.842 0.915
O 0.965 0.720 0.190
O 0.936 0.505 0.591
O 0.564 0.986 0.205
O 0.196 0.185 0.791
O 0.093 0.437 0.304
O 0.673 0.594 0.884
O 0.391 0.173 0.106
O 0.811 0.035 0.517
O 0.460 0.523 0.106
O 0.267 0.320 0.492
O 0.830 0.387 0.956
O 0.443 0.652 0.582
O 0.766 0.016 0.963
O 0.297 0.016 0.498
Ca has 6 or 7 O at 2.26–2.71 Å (uncounted ones from 2.79); Sc has 6 O at 2.01–2.38 Å; P has 4 O at 1.52–1.57 Å.
Volume 12.67 Å³/atom. Energy +5.1 meV/atom.
By those neighbours, the Ca polyhedra share corners and edges with one another and form chains; the Sc polyhedra share corners with one another and form isolated groups; no two P share an anion. All the bonds between cations and anions together form a three-dimensional network.

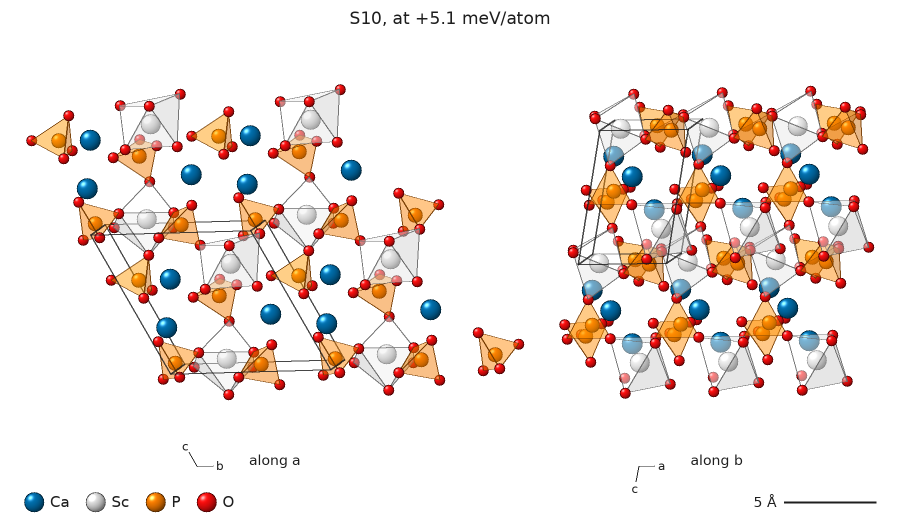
S10, at +5.1 meV/atom, seen along a (left) and along b (right), with its conventional cell outlined. Polyhedra are drawn round Sc and P, and the bonds of Ca are left out.

S11, with 50 atoms in the cell that was calculated:
P1; a 4.872, b 8.841, c 14.762, α 90.6, β 91.1, γ 95.0
Ca 0.442 0.237 0.501
Ca 0.947 0.986 0.633
Ca 0.378 0.494 0.872
Ca 0.938 0.730 0.000
Ca 0.486 0.480 0.136
Ca 0.943 0.984 0.366
Sc 0.552 0.598 0.637
Sc 0.029 0.099 0.860
Sc 0.996 0.087 0.138
Sc 0.531 0.594 0.361
P 0.014 0.455 0.498
P 0.450 0.893 0.498
P 0.542 0.233 0.726
P 0.084 0.736 0.771
P 0.497 0.943 0.991
P 0.922 0.387 0.003
P 0.046 0.729 0.228
P 0.519 0.225 0.271
O 0.493 0.805 0.584
O 0.194 0.500 0.581
O 0.377 0.152 0.648
O 0.357 0.666 0.754
O 0.424 0.773 0.977
O 0.803 0.149 0.744
O 0.221 0.022 0.998
O 0.626 0.400 0.701
O 0.672 0.006 0.913
O 0.679 0.022 0.496
O 0.132 0.908 0.791
O 0.953 0.649 0.850
O 0.374 0.237 0.813
O 0.908 0.725 0.684
O 0.738 0.534 0.497
O 0.676 0.482 0.991
O 0.866 0.281 0.082
O 0.674 0.961 0.078
O 0.876 0.655 0.149
O 0.361 0.155 0.350
O 0.938 0.284 0.499
O 0.884 0.722 0.316
O 0.612 0.395 0.290
O 0.114 0.900 0.210
O 0.185 0.491 0.414
O 0.171 0.501 0.021
O 0.311 0.647 0.241
O 0.464 0.801 0.412
O 0.772 0.137 0.254
O 0.341 0.224 0.184
O 0.978 0.306 0.914
O 0.176 0.964 0.500
Ca has 6 or 7 O at 2.27–2.76 Å (uncounted ones from 2.79); Sc has 5 or 6 O at 2.02–2.37 Å (uncounted ones from 2.44); P has 4 O at 1.52–1.57 Å.
Volume 12.66 Å³/atom. Energy +5.3 meV/atom.
By those neighbours, the Ca polyhedra share corners and edges with one another and form chains; the Sc polyhedra share corners with one another and form isolated groups; no two P share an anion. All the bonds between cations and anions together form a three-dimensional network.

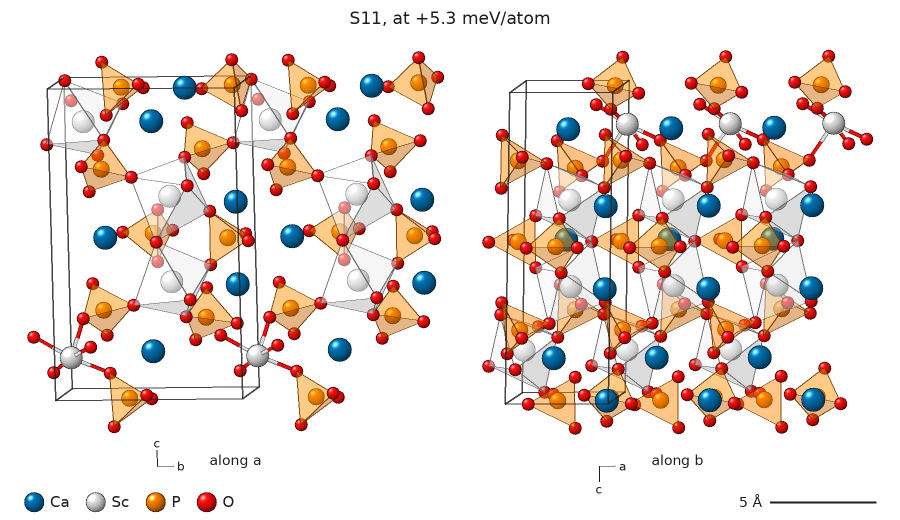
S11, at +5.3 meV/atom, seen along a (left) and along b (right), with its conventional cell outlined. Polyhedra are drawn round Sc and P where four to nine neighbours enclose it, and the bonds of Ca are left out.

S12, with 50 atoms in the cell that was calculated:
P1; a 5.070, b 8.480, c 15.117, α 91.0, β 91.3, γ 94.0
Ca 0.089 0.962 0.619
Ca 0.638 0.362 0.671
Ca 0.536 0.467 0.879
Ca 0.992 0.250 0.003
Ca 0.452 0.525 0.129
Ca 0.003 0.036 0.364
Sc 0.570 0.768 0.481
Sc 0.072 0.887 0.847
Sc 0.973 0.923 0.142
Sc 0.455 0.427 0.357
P 0.985 0.565 0.498
P 0.514 0.102 0.494
P 0.538 0.769 0.711
P 0.050 0.239 0.787
P 0.472 0.047 0.006
P 0.998 0.612 0.001
P 0.929 0.290 0.231
P 0.464 0.788 0.267
O 0.431 0.173 0.579
O 0.943 0.438 0.564
O 0.478 0.781 0.611
O 0.902 0.383 0.813
O 0.500 0.216 0.972
O 0.923 0.703 0.919
O 0.936 0.170 0.699
O 0.503 0.600 0.742
O 0.379 0.921 0.936
O 0.307 0.961 0.470
O 0.336 0.875 0.752
O 0.003 0.116 0.862
O 0.818 0.839 0.734
O 0.345 0.282 0.781
O 0.265 0.572 0.457
O 0.227 0.507 0.984
O 0.081 0.716 0.082
O 0.267 0.050 0.079
O 0.077 0.352 0.152
O 0.635 0.844 0.348
O 0.942 0.732 0.535
O 0.098 0.308 0.318
O 0.362 0.614 0.277
O 0.861 0.111 0.222
O 0.764 0.553 0.424
O 0.759 0.499 0.020
O 0.672 0.375 0.243
O 0.529 0.216 0.416
O 0.225 0.889 0.257
O 0.630 0.789 0.183
O 0.748 0.009 0.041
O 0.775 0.018 0.500
Ca has 6 to 8 O at 2.28–2.67 Å (uncounted ones from 2.75); Sc has 5 to 7 O at 1.99–2.30 Å; P has 4 O at 1.49–1.57 Å.
Volume 12.96 Å³/atom. Energy +5.9 meV/atom.
By those neighbours, the Ca polyhedra share corners, edges and faces with one another and form chains; the Sc polyhedra share edges with one another and form isolated groups; no two P share an anion. All the bonds between cations and anions together form a three-dimensional network.

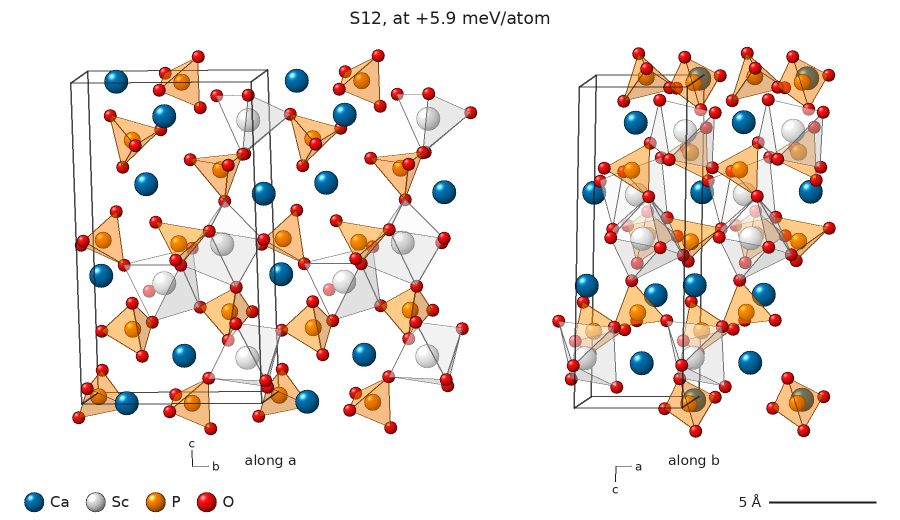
S12, at +5.9 meV/atom, seen along a (left) and along b (right), with its conventional cell outlined. Polyhedra are drawn round Sc and P, and the bonds of Ca are left out.

S13, with 50 atoms in the cell that was calculated:
P1; a 5.030, b 8.522, c 14.999, α 94.0, β 91.1, γ 92.5
Ca 0.953 0.793 0.996
Ca 0.973 0.987 0.637
Ca 0.492 0.529 0.878
Ca 0.443 0.256 0.505
Ca 0.502 0.479 0.130
Ca 0.989 0.102 0.143
Sc 0.517 0.601 0.645
Sc 0.991 0.122 0.859
Sc 0.961 0.048 0.389
Sc 0.659 0.619 0.341
P 0.977 0.455 0.496
P 0.937 0.415 0.005
P 0.501 0.243 0.731
P 0.038 0.743 0.772
P 0.478 0.958 0.977
P 0.453 0.888 0.502
P 0.068 0.733 0.232
P 0.497 0.228 0.292
O 0.462 0.825 0.594
O 0.221 0.490 0.557
O 0.346 0.175 0.647
O 0.298 0.659 0.757
O 0.720 0.471 0.548
O 0.857 0.330 0.914
O 0.104 0.922 0.784
O 0.589 0.416 0.723
O 0.670 0.004 0.905
O 0.230 0.467 0.006
O 0.755 0.149 0.741
O 0.893 0.680 0.850
O 0.328 0.243 0.814
O 0.872 0.723 0.684
O 0.973 0.561 0.419
O 0.190 0.973 0.495
O 0.867 0.319 0.083
O 0.632 0.979 0.066
O 0.861 0.593 0.221
O 0.770 0.151 0.284
O 0.397 0.783 0.959
O 0.482 0.763 0.428
O 0.528 0.386 0.348
O 0.071 0.833 0.153
O 0.984 0.277 0.464
O 0.680 0.017 0.496
O 0.342 0.666 0.248
O 0.325 0.118 0.346
O 0.960 0.828 0.317
O 0.376 0.249 0.200
O 0.212 0.047 0.979
O 0.761 0.558 0.015
Ca has 5 to 8 O at 2.21–2.71 Å (uncounted ones from 2.74); Sc has 6 O at 1.97–2.34 Å; P has 4 O at 1.50–1.57 Å.
Volume 12.81 Å³/atom. Energy +6.3 meV/atom.
By those neighbours, the Ca polyhedra share corners and edges with one another and form chains and sheets; the Sc polyhedra share corners with one another and form isolated groups; no two P share an anion. All the bonds between cations and anions together form a three-dimensional network.

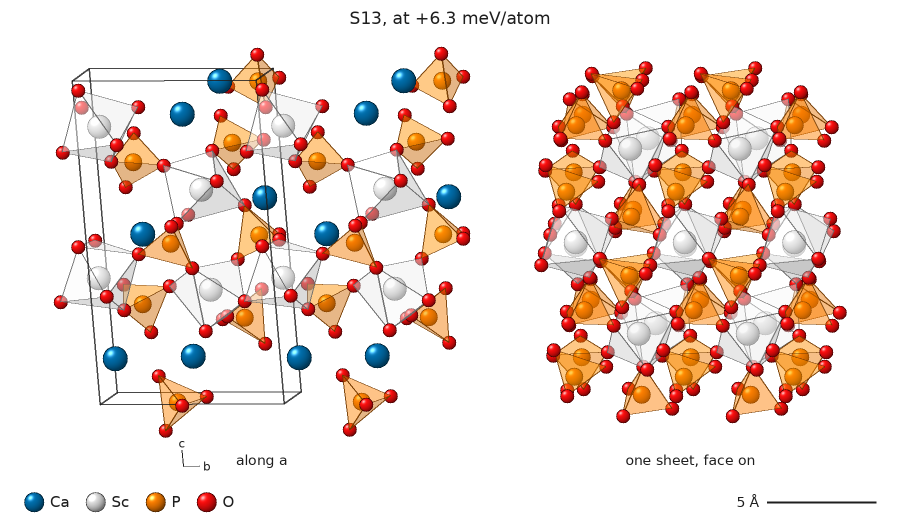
S13, at +6.3 meV/atom, seen along a (left) and as one sheet, face on (right), with its conventional cell outlined. Polyhedra are drawn round Sc and P, and the bonds of Ca are left out.

S14, with 50 atoms in the cell that was calculated:
P1; a 4.908, b 8.829, c 14.798, α 88.7, β 88.1, γ 85.0
Ca 0.444 0.752 0.501
Ca 0.944 0.010 0.369
Ca 0.364 0.526 0.135
Ca 0.956 0.273 0.009
Ca 0.485 0.492 0.872
Ca 0.928 0.021 0.631
Sc 0.573 0.402 0.362
Sc 0.022 0.920 0.139
Sc 0.954 0.893 0.848
Sc 0.529 0.399 0.639
P 0.022 0.540 0.498
P 0.452 0.104 0.502
P 0.529 0.773 0.273
P 0.114 0.265 0.234
P 0.510 0.073 0.005
P 0.902 0.619 0.999
P 0.047 0.260 0.774
P 0.484 0.763 0.725
O 0.518 0.192 0.416
O 0.208 0.495 0.417
O 0.368 0.842 0.354
O 0.390 0.331 0.249
O 0.437 0.243 0.988
O 0.781 0.864 0.254
O 0.243 0.995 0.021
O 0.622 0.604 0.291
O 0.702 0.057 0.085
O 0.666 0.967 0.506
O 0.147 0.093 0.217
O 0.998 0.355 0.153
O 0.354 0.776 0.188
O 0.934 0.281 0.320
O 0.749 0.460 0.501
O 0.680 0.512 0.020
O 0.830 0.700 0.910
O 0.673 0.010 0.922
O 0.895 0.332 0.855
O 0.319 0.832 0.647
O 0.943 0.711 0.493
O 0.883 0.281 0.687
O 0.594 0.597 0.707
O 0.098 0.086 0.786
O 0.191 0.505 0.582
O 0.169 0.519 0.989
O 0.319 0.335 0.759
O 0.480 0.191 0.588
O 0.731 0.858 0.738
O 0.312 0.759 0.814
O 0.930 0.726 0.077
O 0.169 0.048 0.499
Ca has 5 to 8 O at 2.27–2.72 Å (uncounted ones from 2.78); Sc has 5 or 6 O at 1.97–2.35 Å; P has 4 O at 1.52–1.57 Å.
Volume 12.77 Å³/atom. Energy +6.4 meV/atom.
By those neighbours, the Ca polyhedra share corners and edges with one another and form chains; the Sc polyhedra share corners with one another and form isolated groups; no two P share an anion. All the bonds between cations and anions together form a three-dimensional network.

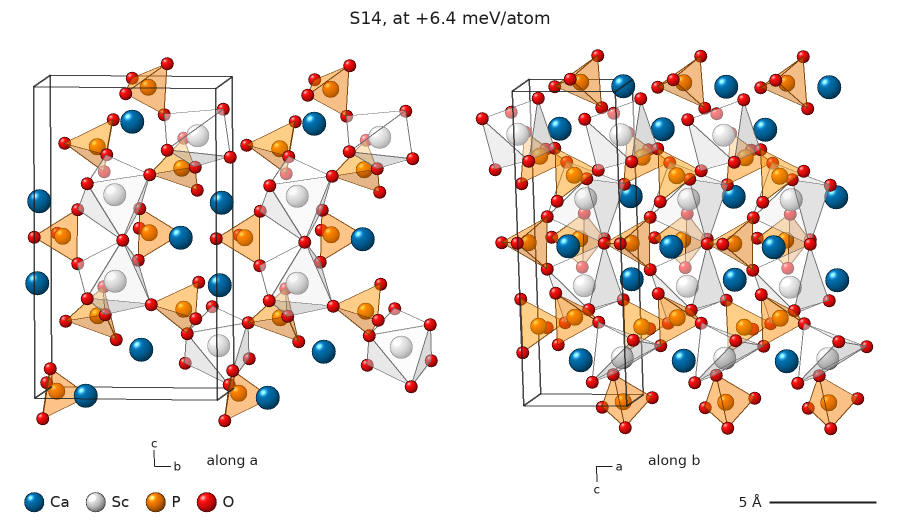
S14, at +6.4 meV/atom, seen along a (left) and along b (right), with its conventional cell outlined. Polyhedra are drawn round Sc and P, and the bonds of Ca are left out.

S15, with 50 atoms in the cell that was calculated:
P1; a 4.949, b 8.584, c 15.088, α 85.8, β 88.6, γ 86.7
Ca 0.475 0.759 0.512
Ca 0.969 0.966 0.387
Ca 0.507 0.547 0.140
Ca 0.998 0.912 0.139
Ca 0.511 0.490 0.876
Ca 0.012 0.030 0.636
Sc 0.384 0.375 0.334
Sc 0.973 0.225 0.001
Sc 0.997 0.884 0.855
Sc 0.521 0.410 0.646
P 0.013 0.549 0.503
P 0.486 0.118 0.507
P 0.537 0.768 0.284
P 0.994 0.281 0.219
P 0.479 0.067 0.969
P 0.965 0.597 0.006
P 0.042 0.260 0.781
P 0.527 0.765 0.733
O 0.566 0.216 0.423
O 0.126 0.456 0.427
O 0.403 0.844 0.363
O 0.147 0.432 0.214
O 0.372 0.241 0.953
O 0.866 0.697 0.080
O 0.114 0.187 0.301
O 0.557 0.588 0.301
O 0.669 0.065 0.048
O 0.715 0.992 0.524
O 0.818 0.834 0.271
O 0.058 0.190 0.135
O 0.388 0.798 0.195
O 0.688 0.314 0.228
O 0.737 0.496 0.536
O 0.810 0.443 0.021
O 0.876 0.671 0.915
O 0.647 0.007 0.893
O 0.891 0.308 0.866
O 0.367 0.838 0.655
O 0.971 0.724 0.474
O 0.860 0.278 0.699
O 0.619 0.593 0.722
O 0.132 0.085 0.790
O 0.218 0.538 0.578
O 0.268 0.560 0.006
O 0.288 0.359 0.765
O 0.437 0.209 0.590
O 0.785 0.856 0.743
O 0.353 0.762 0.820
O 0.207 0.984 0.985
O 0.230 0.031 0.497
Ca has 6 to 8 O at 2.23–2.72 Å; Sc has 5 or 6 O at 2.01–2.33 Å; P has 4 O at 1.50–1.57 Å.
Volume 12.76 Å³/atom. Energy +6.8 meV/atom.
By those neighbours, the Ca polyhedra share corners, edges and faces with one another and form chains; no two Sc share an anion; no two P share an anion. All the bonds between cations and anions together form a three-dimensional network.

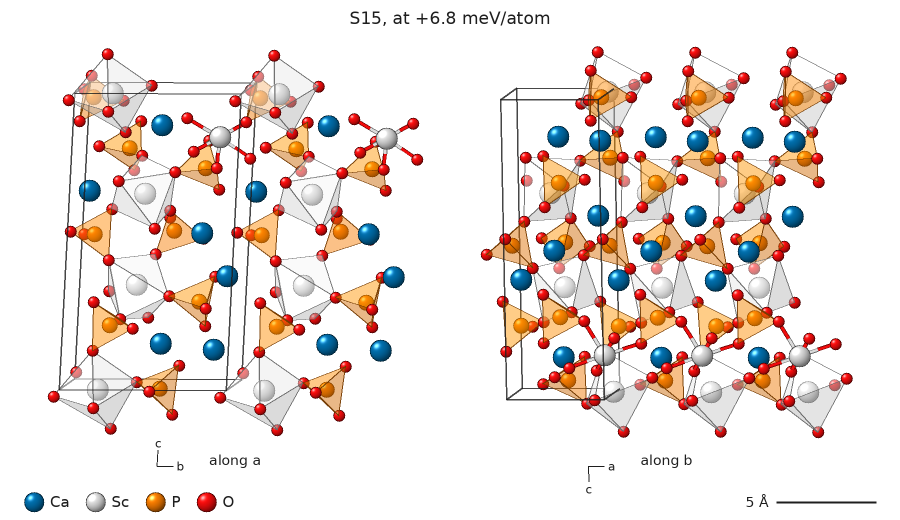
S15, at +6.8 meV/atom, seen along a (left) and along b (right), with its conventional cell outlined. Polyhedra are drawn round Sc and P where four to nine neighbours enclose it, and the bonds of Ca are left out.

S16, with 50 atoms in the cell that was calculated:
P1; a 8.714, b 9.107, c 9.951, α 104.3, β 107.1, γ 111.8
Ca 0.445 0.996 0.055
Ca 0.855 0.363 0.995
Ca 0.561 0.040 0.534
Ca 0.839 0.399 0.469
Ca 0.748 0.712 0.013
Ca 0.347 0.584 0.099
Sc 0.627 0.656 0.481
Sc 0.182 0.091 0.501
Sc 0.294 0.611 0.678
Sc 0.087 0.094 0.004
P 0.562 0.378 0.149
P 0.068 0.316 0.759
P 0.591 0.432 0.695
P 0.709 0.941 0.300
P 0.184 0.371 0.329
P 0.086 0.848 0.686
P 0.144 0.826 0.189
P 0.630 0.921 0.795
O 0.751 0.490 0.845
O 0.657 0.484 0.578
O 0.604 0.836 0.126
O 0.675 0.097 0.336
O 0.208 0.511 0.823
O 0.671 0.498 0.321
O 0.135 0.215 0.671
O 0.543 0.486 0.058
O 0.481 0.853 0.851
O 0.064 0.925 0.111
O 0.257 0.938 0.361
O 0.671 0.097 0.796
O 0.345 0.519 0.328
O 0.244 0.256 0.389
O 0.163 0.952 0.861
O 0.892 0.821 0.611
O 0.801 0.919 0.890
O 0.984 0.656 0.155
O 0.534 0.789 0.624
O 0.270 0.794 0.121
O 0.037 0.270 0.162
O 0.119 0.455 0.442
O 0.081 0.671 0.657
O 0.207 0.939 0.619
O 0.471 0.237 0.626
O 0.486 0.529 0.731
O 0.073 0.284 0.908
O 0.662 0.279 0.109
O 0.878 0.280 0.658
O 0.372 0.240 0.121
O 0.907 0.981 0.351
O 0.612 0.827 0.374
Ca has 6 or 7 O at 2.24–2.64 Å (uncounted ones from 2.69); Sc has 6 O at 1.99–2.42 Å; P has 4 O at 1.50–1.57 Å.
Volume 12.84 Å³/atom. Energy +8.0 meV/atom.
By those neighbours, the Ca polyhedra share corners and edges with one another and form a three-dimensional network; the Sc polyhedra share corners with one another and form isolated groups; no two P share an anion. All the bonds between cations and anions together form a three-dimensional network.

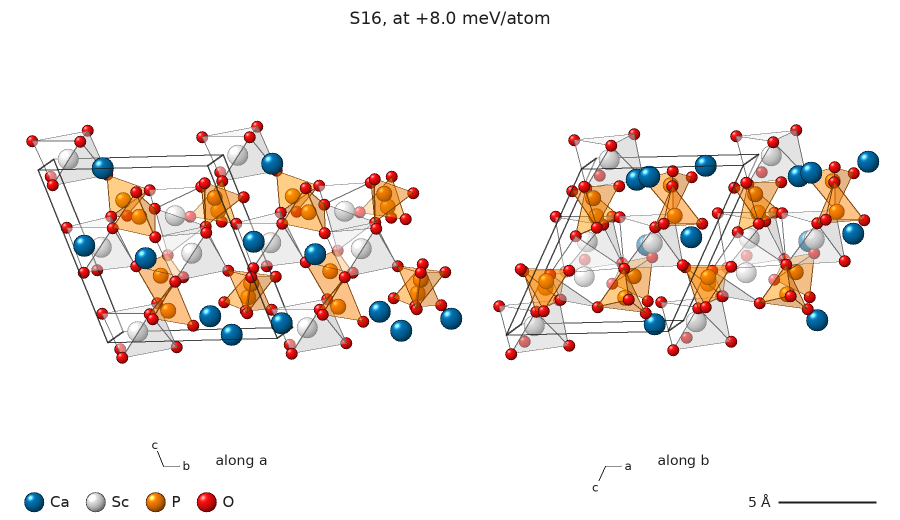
S16, at +8.0 meV/atom, seen along a (left) and along b (right), with its conventional cell outlined. Polyhedra are drawn round Sc and P, and the bonds of Ca are left out.

S17, with 50 atoms in the cell that was calculated:
P1; a 4.969, b 8.757, c 15.401, α 86.6, β 84.3, γ 73.8
Ca 0.978 0.126 0.874
Ca 0.496 0.556 0.170
Ca 0.353 0.404 0.831
Ca 0.967 0.605 0.370
Ca 0.627 0.060 0.666
Ca 0.345 0.913 0.329
Sc 0.144 0.771 0.981
Sc 0.895 0.168 0.124
Sc 0.150 0.229 0.477
Sc 0.702 0.681 0.650
P 0.502 0.514 0.475
P 0.979 0.293 0.695
P 0.305 0.268 0.257
P 0.813 0.494 0.979
P 0.491 0.063 0.989
P 0.924 0.793 0.194
P 0.204 0.794 0.758
P 0.792 0.953 0.483
O 0.062 0.710 0.109
O 0.745 0.919 0.972
O 0.112 0.436 0.255
O 0.055 0.568 0.945
O 0.429 0.642 0.403
O 0.955 0.470 0.690
O 0.883 0.394 0.063
O 0.197 0.857 0.850
O 0.565 0.174 0.049
O 0.234 0.213 0.745
O 0.591 0.288 0.214
O 0.783 0.392 0.905
O 0.397 0.624 0.753
O 0.544 0.626 0.003
O 0.218 0.012 0.022
O 0.686 0.727 0.234
O 0.995 0.218 0.607
O 0.780 0.393 0.443
O 0.904 0.810 0.736
O 0.050 0.016 0.456
O 0.427 0.152 0.901
O 0.817 0.971 0.180
O 0.845 0.839 0.563
O 0.338 0.195 0.349
O 0.546 0.585 0.559
O 0.154 0.751 0.257
O 0.354 0.884 0.689
O 0.739 0.871 0.405
O 0.203 0.150 0.208
O 0.544 0.093 0.516
O 0.257 0.438 0.489
O 0.734 0.249 0.750
Ca has 6 to 8 O at 2.26–2.72 Å; Sc has 6 O at 1.99–2.37 Å; P has 4 O at 1.50–1.57 Å.
Volume 12.80 Å³/atom. Energy +8.4 meV/atom.
By those neighbours, the Ca polyhedra share corners, edges and faces with one another and form chains; the Sc polyhedra share corners with one another and form isolated groups; no two P share an anion. All the bonds between cations and anions together form a three-dimensional network.

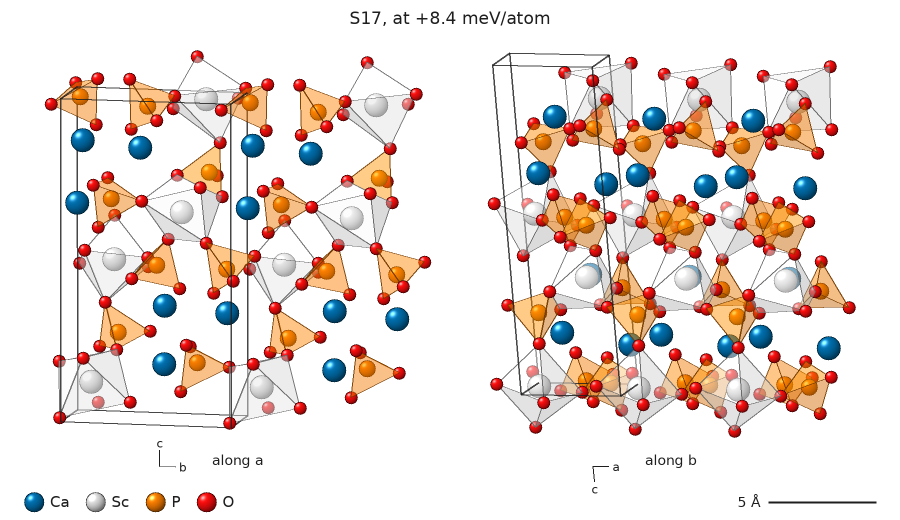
S17, at +8.4 meV/atom, seen along a (left) and along b (right), with its conventional cell outlined. Polyhedra are drawn round Sc and P, and the bonds of Ca are left out.

S18, with 50 atoms in the cell that was calculated:
P1; a 4.970, b 8.592, c 15.063, α 94.1, β 90.5, γ 93.2
Ca 0.964 0.971 0.637
Ca 0.488 0.510 0.880
Ca 0.413 0.245 0.513
Ca 0.516 0.459 0.145
Ca 0.980 0.086 0.142
Ca 0.927 0.044 0.389
Sc 0.968 0.773 0.002
Sc 0.482 0.592 0.650
Sc 0.971 0.117 0.857
Sc 0.707 0.633 0.337
P 0.949 0.459 0.503
P 0.946 0.404 0.008
P 0.488 0.236 0.736
P 0.017 0.741 0.783
P 0.467 0.931 0.971
P 0.455 0.887 0.507
P 0.113 0.725 0.220
P 0.513 0.234 0.286
O 0.442 0.799 0.592
O 0.169 0.488 0.574
O 0.318 0.168 0.657
O 0.265 0.645 0.768
O 0.672 0.478 0.546
O 0.864 0.332 0.915
O 0.101 0.917 0.791
O 0.578 0.408 0.728
O 0.631 0.995 0.897
O 0.247 0.445 0.014
O 0.745 0.144 0.744
O 0.873 0.693 0.867
O 0.324 0.236 0.823
O 0.833 0.719 0.700
O 0.978 0.569 0.429
O 0.186 0.961 0.499
O 0.844 0.300 0.079
O 0.665 0.928 0.050
O 0.929 0.574 0.214
O 0.787 0.164 0.269
O 0.359 0.759 0.953
O 0.535 0.788 0.425
O 0.548 0.412 0.311
O 0.093 0.812 0.134
O 0.956 0.287 0.469
O 0.671 0.023 0.522
O 0.405 0.687 0.235
O 0.379 0.151 0.362
O 0.991 0.822 0.298
O 0.355 0.218 0.197
O 0.199 0.015 0.988
O 0.791 0.557 0.021
Ca has 6 to 8 O at 2.23–2.80 Å; Sc has 5 or 6 O at 2.03–2.34 Å; P has 4 O at 1.50–1.57 Å.
Volume 12.81 Å³/atom. Energy +8.5 meV/atom.
By those neighbours, the Ca polyhedra share corners, edges and faces with one another and form chains; no two Sc share an anion; no two P share an anion. All the bonds between cations and anions together form a three-dimensional network.

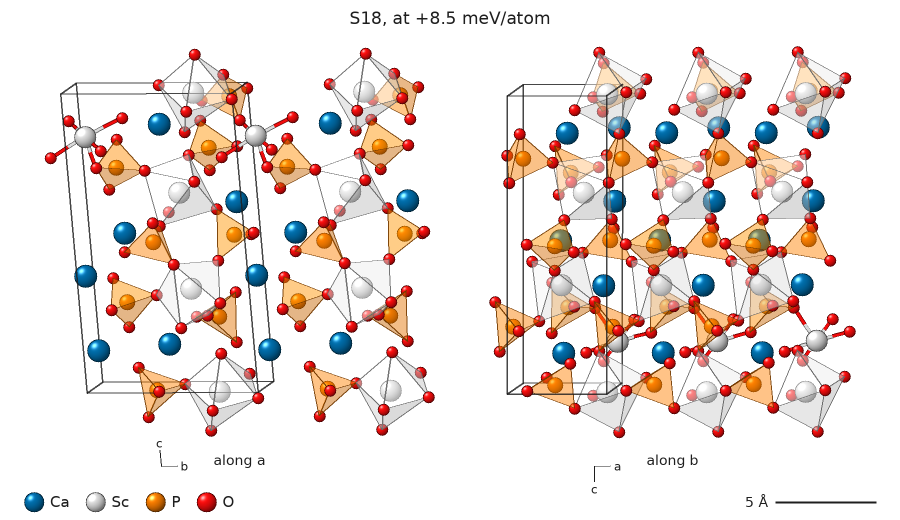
S18, at +8.5 meV/atom, seen along a (left) and along b (right), with its conventional cell outlined. Polyhedra are drawn round Sc and P where four to nine neighbours enclose it, and the bonds of Ca are left out.

S19, with 50 atoms in the cell that was calculated:
P1; a 5.076, b 8.330, c 15.093, α 93.6, β 91.3, γ 92.3
Ca 0.920 0.800 0.997
Ca 0.993 0.965 0.635
Ca 0.492 0.474 0.877
Ca 0.432 0.241 0.502
Ca 0.465 0.459 0.117
Ca 0.987 0.110 0.150
Sc 0.497 0.581 0.648
Sc 0.010 0.107 0.857
Sc 0.954 0.030 0.390
Sc 0.634 0.604 0.337
P 0.959 0.441 0.497
P 0.981 0.443 0.000
P 0.521 0.219 0.726
P 0.015 0.721 0.773
P 0.508 0.072 0.990
P 0.442 0.867 0.502
P 0.039 0.718 0.230
P 0.490 0.213 0.294
O 0.435 0.804 0.594
O 0.205 0.475 0.557
O 0.366 0.155 0.643
O 0.262 0.621 0.761
O 0.709 0.453 0.551
O 0.956 0.340 0.912
O 0.108 0.900 0.783
O 0.602 0.398 0.724
O 0.503 0.254 0.001
O 0.218 0.563 0.996
O 0.776 0.127 0.738
O 0.856 0.673 0.852
O 0.353 0.211 0.809
O 0.850 0.707 0.685
O 0.944 0.550 0.421
O 0.191 0.964 0.494
O 0.013 0.346 0.081
O 0.624 0.994 0.071
O 0.826 0.578 0.217
O 0.766 0.141 0.287
O 0.685 0.011 0.914
O 0.457 0.739 0.429
O 0.508 0.368 0.355
O 0.042 0.829 0.154
O 0.971 0.260 0.464
O 0.678 0.991 0.495
O 0.309 0.647 0.245
O 0.315 0.093 0.342
O 0.933 0.810 0.316
O 0.384 0.241 0.203
O 0.216 0.010 0.970
O 0.739 0.548 0.010
Ca has 5 to 8 O at 2.28–2.72 Å (uncounted ones from 2.81); Sc has 6 O at 1.97–2.29 Å; P has 4 O at 1.50–1.58 Å.
Volume 12.72 Å³/atom. Energy +8.5 meV/atom.
By those neighbours, the Ca polyhedra share corners, edges and faces with one another and form chains and sheets; the Sc polyhedra share corners with one another and form isolated groups; no two P share an anion. All the bonds between cations and anions together form a three-dimensional network.

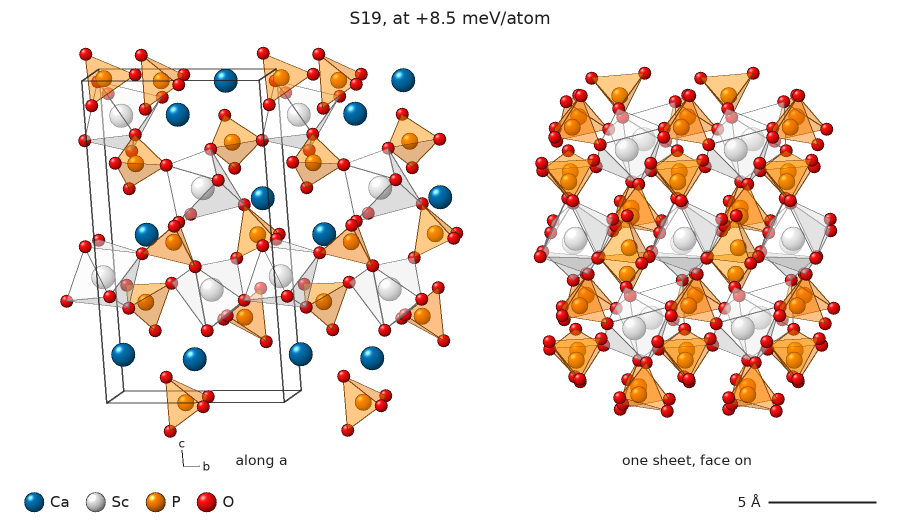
S19, at +8.5 meV/atom, seen along a (left) and as one sheet, face on (right), with its conventional cell outlined. Polyhedra are drawn round Sc and P, and the bonds of Ca are left out.

S20, with 50 atoms in the cell that was calculated:
P1; a 5.069, b 8.519, c 15.117, α 90.6, β 92.5, γ 92.5
Ca 0.976 0.755 0.994
Ca 0.989 0.956 0.633
Ca 0.514 0.471 0.872
Ca 0.421 0.240 0.526
Ca 0.475 0.551 0.125
Ca 0.904 0.077 0.385
Sc 0.488 0.583 0.646
Sc 0.010 0.081 0.860
Sc 0.930 0.117 0.152
Sc 0.649 0.643 0.332
P 0.947 0.452 0.501
P 0.992 0.395 0.002
P 0.507 0.208 0.738
P 0.020 0.709 0.774
P 0.516 0.957 0.998
P 0.440 0.881 0.505
P 0.049 0.770 0.226
P 0.454 0.252 0.288
O 0.400 0.797 0.593
O 0.186 0.501 0.562
O 0.330 0.141 0.662
O 0.272 0.617 0.762
O 0.691 0.467 0.550
O 0.923 0.292 0.921
O 0.103 0.884 0.787
O 0.580 0.383 0.723
O 0.710 0.957 0.923
O 0.223 0.514 0.988
O 0.764 0.118 0.746
O 0.875 0.647 0.853
O 0.361 0.205 0.825
O 0.844 0.700 0.689
O 0.919 0.546 0.416
O 0.197 0.978 0.489
O 0.074 0.304 0.085
O 0.614 0.081 0.066
O 0.869 0.622 0.206
O 0.501 0.219 0.385
O 0.512 0.789 0.036
O 0.489 0.769 0.429
O 0.475 0.429 0.269
O 0.027 0.883 0.147
O 0.983 0.279 0.481
O 0.678 0.999 0.518
O 0.337 0.727 0.240
O 0.185 0.177 0.258
O 0.926 0.840 0.308
O 0.673 0.168 0.242
O 0.231 0.989 0.967
O 0.753 0.494 0.018
Ca has 6 to 8 O at 2.19–2.77 Å; Sc has 5 or 6 O at 1.98–2.26 Å; P has 4 O at 1.51–1.55 Å.
Volume 13.03 Å³/atom. Energy +8.7 meV/atom.
By those neighbours, the Ca polyhedra share corners and edges with one another and form chains; no two Sc share an anion; no two P share an anion. All the bonds between cations and anions together form a three-dimensional network.

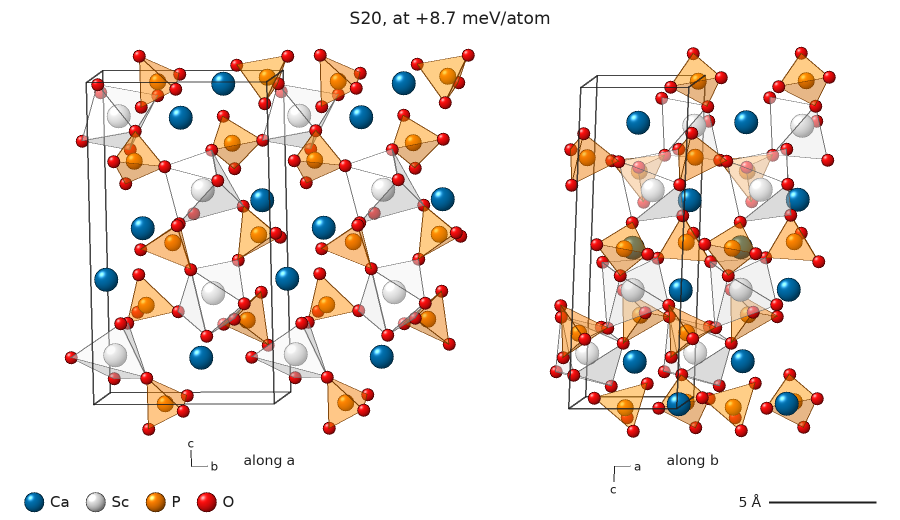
S20, at +8.7 meV/atom, seen along a (left) and along b (right), with its conventional cell outlined. Polyhedra are drawn round Sc and P, and the bonds of Ca are left out.

S21, with 50 atoms in the cell that was calculated:
P1; a 4.991, b 8.693, c 15.007, α 86.0, β 89.3, γ 89.6
Ca 0.024 0.761 0.985
Ca 0.042 0.979 0.371
Ca 0.535 0.550 0.116
Ca 0.536 0.248 0.488
Ca 0.572 0.462 0.862
Ca 0.013 0.047 0.614
Sc 0.534 0.596 0.352
Sc 0.092 0.124 0.153
Sc 0.997 0.096 0.867
Sc 0.255 0.628 0.675
P 0.028 0.444 0.495
P 0.094 0.406 0.993
P 0.572 0.239 0.267
P 0.055 0.738 0.223
P 0.508 0.956 0.002
P 0.498 0.874 0.500
P 0.829 0.749 0.773
P 0.470 0.232 0.726
O 0.433 0.794 0.415
O 0.756 0.486 0.455
O 0.708 0.172 0.352
O 0.899 0.680 0.306
O 0.255 0.463 0.426
O 0.178 0.332 0.084
O 0.011 0.915 0.219
O 0.551 0.416 0.264
O 0.356 0.014 0.081
O 0.807 0.468 0.995
O 0.286 0.170 0.266
O 0.969 0.669 0.137
O 0.721 0.201 0.182
O 0.354 0.699 0.236
O 0.074 0.535 0.576
O 0.784 0.935 0.498
O 0.131 0.297 0.917
O 0.318 0.975 0.922
O 0.984 0.598 0.798
O 0.205 0.145 0.746
O 0.562 0.783 0.020
O 0.443 0.774 0.585
O 0.415 0.408 0.718
O 0.871 0.868 0.842
O 0.023 0.270 0.523
O 0.309 0.016 0.496
O 0.533 0.706 0.770
O 0.590 0.173 0.642
O 0.959 0.808 0.685
O 0.661 0.210 0.807
O 0.781 0.038 0.987
O 0.283 0.543 0.974
Ca has 6 to 8 O at 2.28–2.77 Å; Sc has 5 or 6 O at 1.97–2.28 Å; P has 4 O at 1.51–1.56 Å.
Volume 12.99 Å³/atom. Energy +9.0 meV/atom.

S22, with 50 atoms in the cell that was calculated:
P1; a 5.040, b 8.528, c 15.283, α 95.8, β 90.0, γ 91.3
Ca 0.977 0.749 0.016
Ca 0.928 0.943 0.636
Ca 0.459 0.546 0.891
Ca 0.445 0.250 0.509
Ca 0.511 0.455 0.140
Ca 0.969 0.056 0.389
Sc 0.471 0.588 0.640
Sc 0.844 0.126 0.832
Sc 0.008 0.089 0.137
Sc 0.679 0.633 0.332
P 0.950 0.475 0.492
P 0.963 0.391 0.010
P 0.427 0.228 0.730
P 0.997 0.720 0.783
P 0.488 0.958 0.994
P 0.470 0.890 0.507
P 0.090 0.737 0.229
P 0.529 0.221 0.278
O 0.502 0.806 0.590
O 0.147 0.544 0.561
O 0.135 0.178 0.735
O 0.275 0.651 0.760
O 0.665 0.490 0.528
O 0.003 0.291 0.923
O 0.011 0.901 0.790
O 0.458 0.340 0.658
O 0.603 0.031 0.915
O 0.210 0.497 0.029
O 0.606 0.085 0.713
O 0.905 0.657 0.868
O 0.542 0.307 0.818
O 0.813 0.670 0.705
O 0.967 0.558 0.409
O 0.209 0.980 0.513
O 0.899 0.294 0.087
O 0.701 0.966 0.067
O 0.889 0.602 0.204
O 0.798 0.143 0.256
O 0.422 0.782 0.971
O 0.493 0.780 0.423
O 0.570 0.400 0.296
O 0.101 0.854 0.160
O 0.998 0.297 0.473
O 0.692 0.019 0.510
O 0.366 0.672 0.240
O 0.417 0.150 0.358
O 0.971 0.815 0.315
O 0.348 0.200 0.196
O 0.230 0.035 0.025
O 0.731 0.504 0.008
Ca has 6 or 7 O at 2.24–2.72 Å; Sc has 6 O at 1.99–2.23 Å; P has 4 O at 1.51–1.55 Å.
Volume 13.07 Å³/atom. Energy +9.1 meV/atom.

S23, with 50 atoms in the cell that was calculated:
P1; a 8.757, b 9.029, c 9.979, α 104.0, β 107.5, γ 111.7
Ca 0.444 0.989 0.049
Ca 0.852 0.357 0.996
Ca 0.561 0.038 0.536
Ca 0.839 0.399 0.462
Ca 0.750 0.710 0.014
Ca 0.354 0.590 0.108
Sc 0.628 0.656 0.482
Sc 0.186 0.101 0.502
Sc 0.283 0.583 0.679
Sc 0.085 0.085 0.000
P 0.559 0.374 0.147
P 0.065 0.326 0.758
P 0.599 0.434 0.697
P 0.713 0.944 0.303
P 0.187 0.374 0.325
P 0.085 0.847 0.688
P 0.147 0.827 0.196
P 0.625 0.913 0.793
O 0.758 0.489 0.847
O 0.663 0.484 0.579
O 0.610 0.838 0.129
O 0.678 0.100 0.338
O 0.194 0.526 0.844
O 0.665 0.496 0.318
O 0.150 0.278 0.651
O 0.540 0.483 0.055
O 0.474 0.835 0.843
O 0.063 0.924 0.117
O 0.252 0.935 0.369
O 0.663 0.092 0.801
O 0.348 0.523 0.325
O 0.249 0.258 0.385
O 0.156 0.932 0.864
O 0.892 0.819 0.613
O 0.798 0.915 0.891
O 0.990 0.651 0.157
O 0.541 0.791 0.621
O 0.281 0.805 0.136
O 0.043 0.273 0.156
O 0.118 0.454 0.434
O 0.087 0.671 0.643
O 0.207 0.966 0.638
O 0.473 0.239 0.627
O 0.500 0.537 0.737
O 0.074 0.256 0.885
O 0.662 0.277 0.110
O 0.871 0.281 0.660
O 0.370 0.234 0.117
O 0.910 0.985 0.358
O 0.616 0.827 0.375
Ca has 5 to 7 O at 2.24–2.66 Å; Sc has 5 or 6 O at 1.99–2.22 Å; P has 4 O at 1.50–1.56 Å.
Volume 12.83 Å³/atom. Energy +9.5 meV/atom.

The lowest state's formation energy from the elements is -3.225 eV per atom. It lies at +25.5 meV/atom against the lowest mixture of the competing phases that were tried. At 0 K in this potential, Ca3Sc2P4O16 is unstable against decomposition into ScPO4 and Ca3P2O8. In this potential, at 100, 200, 300, 450, 600, 750 and 900 K Ca3Sc2P4O16 is unstable, and would split into Ca3P2O8 and ScPO4.
